# The electronic structure of K6CaPbSe4O12F2, state by state (part 2 of 2)

The nominal charges in K6CaPbSe4O12F2 are K +1, Ca +2, Pb +2, Se +4, O -2 and F -1. A search with a learned interatomic potential found its low states, of which a few were chosen to stand for the rest. The states were relaxed in DFT (VASP 6.6.1, r²SCAN+rVV10, PAW, a cutoff of 600 eV, no spin-orbit coupling and no U), keeping their symmetry. They were picked by the potential's energies, as the lowest states of the close polymorphs and of some unlike ones, with samples of the orderings, so some low states are left out. The relaxations used a coarser k-mesh than the final energies and bands. A structure is given by its space group, its conventional cell in Å and degrees, and one atom of each site, with its Wyckoff position and fractional coordinates. Wave vectors and meshes refer to the primitive cell that was calculated, which isn't always the one printed. An atom's neighbours are those within 1.2 times the distance of its nearest, with each distance scaled by the two atoms' covalent radii, and any within the sum of those radii.

F2-1, one ordering of polymorph F2, has 26 atoms in the cell that was calculated.
Its relaxation, from the learned potential's structure, with the volume in Å³/atom, the pressure in GPa, the largest force in eV/Å and the energy in meV/atom above the last step's:
17.055 +1.07 0.744 +1.93
16.716 +1.74 0.757 +2.24
16.992 -0.11 0.078 +0.26
16.915 -0.16 0.226 +0.66
16.946 +0.06 0.049 +0.07
16.952 +0.04 0.048 +0.10
16.958 +0.01 0.018 0.00
Relaxed:
P1; a 5.524, b 9.608, c 9.924, α 118.1, β 104.7, γ 92.5
K 0.517 0.551 0.979
K 0.013 0.287 0.987
K 0.009 0.828 0.992
K 0.675 0.971 0.329
K 0.693 0.471 0.330
K 0.331 0.109 0.647
Ca 0.514 0.066 0.009
Pb 0.346 0.646 0.647
Se 0.165 0.708 0.293
Se 0.835 0.889 0.674
Se 0.841 0.390 0.683
Se 0.184 0.232 0.333
O 0.991 0.509 0.884
O 0.846 0.201 0.654
O 0.140 0.886 0.298
O 0.423 0.175 0.251
O 0.209 0.428 0.375
O 0.455 0.680 0.271
O 0.653 0.978 0.792
O 0.771 0.697 0.644
O 0.207 0.768 0.491
O 0.127 0.963 0.814
O 0.925 0.145 0.167
O 0.529 0.406 0.670
F 0.517 0.297 0.006
F 0.518 0.831 0.004
K has 6 to 8 O/F at 2.58–3.27 Å (uncounted ones from 3.26); Ca has 6 O/F at 2.23–2.33 Å; Pb has 4 O at 2.36–2.64 Å; Se has 3 O at 1.69–1.74 Å.
By those neighbours, the K polyhedra share corners, edges and faces with one another and form a three-dimensional network; no two Ca share an anion; no two Pb share an anion; no two Se share an anion. All the bonds between cations and anions together form a three-dimensional network.

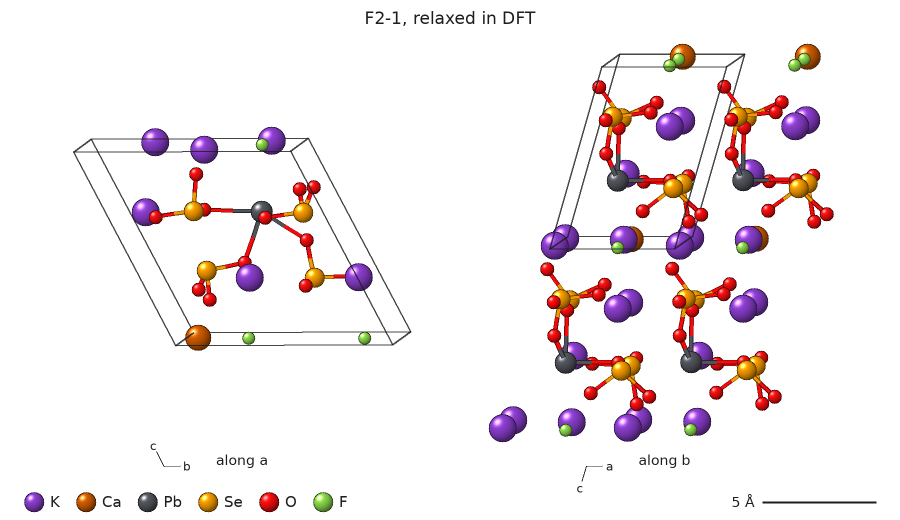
F2-1, relaxed in DFT, seen along a (left) and along b (right), with its conventional cell outlined. The bonds of K and Ca are left out.

Volume 16.96 Å³/atom. Energy +7.1 meV/atom above DFT's lowest, where the learned potential had +6.6 above its own lowest of these.
On the final k-mesh, 5×3×3, the largest force is 0.018 eV/Å.
The gap is 4.31 eV, and the smallest direct one 4.31 eV.
The valence top lies at T_2, and is 72% O p, 15% Se p, 5% Se s and 3% Se d. Its inverse masses along x, y and z are 0.26, 0.14 and 0.08 per electron mass.
The conduction bottom lies at Y, and is 35% Pb p, 25% O p, 12% Se p, 8% O s and 5% Se s. Its inverse masses along x, y and z are 1.24, 0.59 and 0.04 per electron mass.
The relaxation and the bands in r²SCAN+rVV10 took 19.25 CPU core-hours.
In our DFT code, on that code's own k-mesh, r²SCAN without rVV10 gives a gap of 4.52 eV and the hybrid with 34.3% exact exchange 7.10 eV. That share is 1/ε∞, with ε∞ = 2.92 from r²SCAN's linear response for F1-2, since this one's own ε∞ wasn't calculated. Adding the shift gives 6.88 eV.
The bands nearest the valence top, in eV from it:
Γ: -0.37 -0.31 -0.16 -0.12 4.81 5.04 5.21 5.50
X: -0.50 -0.30 -0.23 -0.12 5.02 5.10 5.22 5.56
Y: -0.47 -0.31 -0.14 -0.01 4.32 4.67 4.89 5.20
Z: -0.45 -0.35 -0.24 -0.06 4.82 5.09 5.17 5.33
R_2: -0.48 -0.28 -0.17 -0.03 4.43 4.80 5.04 5.19
T_2: -0.45 -0.31 -0.17 0.01 4.32 4.70 4.97 5.20
U_2: -0.42 -0.32 -0.24 -0.10 4.99 5.23 5.30 5.43
V_2: -0.46 -0.30 -0.18 -0.01 4.41 4.77 4.92 5.31
0.5 of the way from Γ to X: -0.41 -0.31 -0.20 -0.11 4.89 5.07 5.27 5.51
0.5 of the way from Y to Γ: -0.41 -0.32 -0.17 -0.06 4.64 4.85 4.98 5.34
0.5 of the way from Γ to Z: -0.38 -0.35 -0.22 -0.07 4.82 5.07 5.21 5.36
0.5 of the way from R_2 to Γ: -0.41 -0.31 -0.16 -0.09 4.63 4.94 5.11 5.41
0.5 of the way from Γ to T_2: -0.41 -0.32 -0.16 -0.06 4.63 4.85 5.02 5.39
0.5 of the way from U_2 to Γ: -0.38 -0.33 -0.20 -0.10 4.89 5.10 5.29 5.51
0.5 of the way from Γ to V_2: -0.43 -0.32 -0.19 -0.06 4.67 4.95 5.04 5.45
The density of states per eV and atom, smeared by 0.1 eV, against the energy in eV from the valence top. An orbital's share counts only what lies in the atoms' spheres. Energies with no states are left out. Columns: total, O p, F p, Se p, Pb s.
-7.2: 0.06 0.01 0.00 0.00 0.02
-7.0: 0.24 0.05 0.00 0.02 0.09
-6.8: 0.08 0.02 0.00 0.01 0.03
-5.8: 0.02 0.01 0.00 0.00 0.00
-5.6: 0.38 0.18 0.00 0.08 0.00
-5.4: 0.62 0.29 0.00 0.14 0.00
-5.2: 0.59 0.27 0.00 0.14 0.00
-5.0: 0.47 0.20 0.00 0.11 0.00
-4.8: 0.64 0.28 0.00 0.15 0.00
-4.6: 0.49 0.22 0.00 0.11 0.00
-4.4: 0.67 0.28 0.00 0.16 0.01
-4.2: 0.58 0.23 0.01 0.14 0.01
-4.0: 0.15 0.06 0.00 0.03 0.01
-3.8: 0.01 0.00 0.00 0.00 0.00
-3.4: 0.03 0.00 0.02 0.00 0.00
-3.2: 0.23 0.01 0.17 0.00 0.00
-3.0: 0.55 0.07 0.32 0.00 0.00
-2.8: 0.99 0.12 0.59 0.01 0.00
-2.6: 0.83 0.18 0.41 0.00 0.00
-2.4: 0.73 0.36 0.12 0.01 0.00
-2.2: 0.49 0.29 0.03 0.00 0.00
-2.0: 0.60 0.38 0.02 0.00 0.00
-1.8: 0.81 0.52 0.01 0.00 0.00
-1.6: 0.46 0.30 0.01 0.00 0.00
-1.4: 0.83 0.56 0.01 0.00 0.00
-1.2: 0.93 0.64 0.01 0.01 0.01
-1.0: 1.16 0.80 0.01 0.01 0.01
-0.8: 0.81 0.55 0.00 0.02 0.01
-0.6: 0.59 0.40 0.00 0.02 0.01
-0.4: 0.58 0.37 0.00 0.03 0.02
-0.2: 0.59 0.35 0.00 0.04 0.02
0.0: 0.31 0.17 0.00 0.03 0.00
0.2: 0.02 0.01 0.00 0.00 0.00
4.2: 0.01 0.00 0.00 0.00 0.00
4.4: 0.11 0.02 0.00 0.01 0.00
4.6: 0.09 0.01 0.00 0.01 0.00
4.8: 0.33 0.05 0.00 0.04 0.00
5.0: 0.38 0.06 0.00 0.06 0.00
5.2: 0.36 0.06 0.00 0.06 0.00
5.4: 0.46 0.08 0.00 0.07 0.00
5.6: 0.41 0.07 0.00 0.06 0.00
5.8: 0.40 0.07 0.00 0.06 0.00
6.0: 0.43 0.08 0.00 0.07 0.00

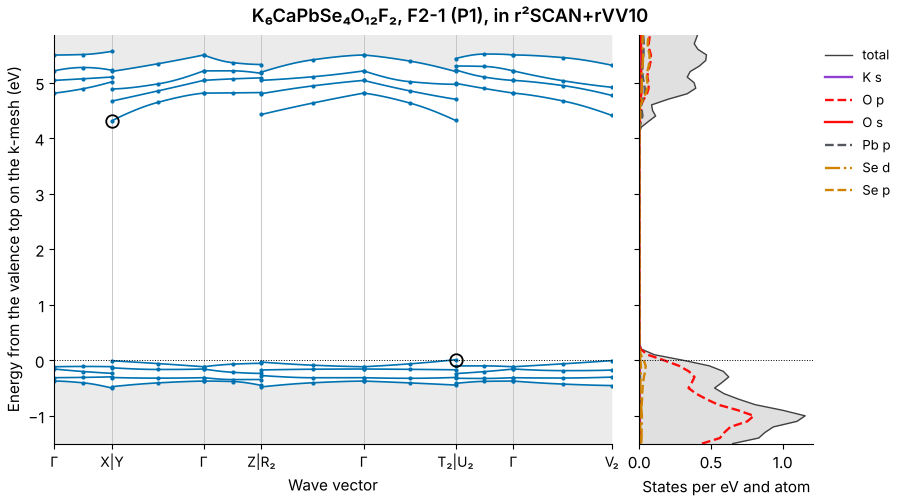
Bands and density of states of F2-1, in its cell of 26 atoms. The gap is 4.31 eV and indirect. The valence top lies at T₂ with most weight on O p, and the conduction bottom at Y with most on Pb p. Dots are calculated levels and lines join them in order of energy; only 8 bands round the valence top were kept, and any others lie in the grey areas. Rings mark the band edges.

F2-13, an ordering of polymorph F2, has 52 atoms in the cell that was calculated.
Relaxed:
P1; a 10.051, b 10.163, c 10.927, α 106.7, β 106.8, γ 112.1
K 0.454 0.429 0.961
K 0.705 0.704 0.343
K 0.179 0.165 0.081
K 0.026 0.355 0.342
K 0.350 0.014 0.344
K 0.449 0.429 0.457
K 0.711 0.699 0.845
K 0.188 0.161 0.585
K 0.033 0.354 0.832
K 0.510 0.859 0.084
K 0.899 0.540 0.608
K 0.340 0.012 0.845
Ca 0.934 0.947 0.713
Ca 0.933 0.948 0.216
Pb 0.512 0.862 0.604
Pb 0.913 0.571 0.113
Se 0.275 0.571 0.202
Se 0.106 0.777 0.473
Se 0.618 0.304 0.238
Se 0.767 0.093 0.952
Se 0.296 0.584 0.712
Se 0.108 0.787 0.970
Se 0.624 0.300 0.740
Se 0.767 0.091 0.454
O 0.496 0.383 0.199
O 0.806 0.463 0.305
O 0.100 0.396 0.125
O 0.812 0.073 0.312
O 0.581 0.930 0.377
O 0.331 0.611 0.571
O 0.012 0.804 0.077
O 0.296 0.939 0.564
O 0.201 0.698 0.234
O 0.015 0.819 0.341
O 0.867 0.021 0.039
O 0.598 0.269 0.878
O 0.505 0.378 0.695
O 0.814 0.463 0.825
O 0.128 0.404 0.624
O 0.821 0.083 0.816
O 0.577 0.929 0.855
O 0.316 0.580 0.065
O 0.024 0.819 0.582
O 0.289 0.954 0.069
O 0.228 0.707 0.763
O 0.010 0.834 0.849
O 0.882 0.030 0.544
O 0.611 0.289 0.387
F 0.684 0.728 0.597
F 0.173 0.167 0.334
F 0.705 0.710 0.094
F 0.175 0.169 0.834
K has 6 to 8 O/F at 2.59–3.22 Å (uncounted ones from 3.25); Ca has 6 O/F at 2.23–2.36 Å; Pb has 4 or 5 O/F at 2.36–2.77 Å; Se has 3 O at 1.67–1.75 Å.
By those neighbours, the K polyhedra share corners, edges and faces with one another and form a three-dimensional network; no two Ca share an anion; no two Pb share an anion; no two Se share an anion. All the bonds between cations and anions together form a three-dimensional network.
Volume 17.03 Å³/atom. Energy +15.8 meV/atom above DFT's lowest, where the learned potential had +16.3 above its own lowest of these.
On the final k-mesh, 3×3×3, the largest force is 0.024 eV/Å.
The gap is 3.99 eV, and the smallest direct one 4.04 eV.
The valence top lies at k = (0.000, 0.333, 0.000) in the calculated cell's axes, and is 72% O p, 11% Se p, 6% Pb s, 4% Se s and 3% Se d. Its inverse masses along x, y and z are 0.16, 0.21 and 0.17 per electron mass.
The conduction bottom lies at k = (0.000, 0.000, 0.000) in the calculated cell's axes, and is 35% Pb p, 25% O p, 14% Se p, 7% O s and 5% Se s. Its inverse masses along x, y and z are 0.12, 0.32 and 0.74 per electron mass.
The relaxation and the bands in r²SCAN+rVV10 took 76.1 CPU core-hours.
In our DFT code, on that code's own k-mesh, r²SCAN without rVV10 gives a gap of 4.01 eV and the hybrid with 34.3% exact exchange 6.50 eV. That share is 1/ε∞, with ε∞ = 2.92 from r²SCAN's linear response for F1-2, since this one's own ε∞ wasn't calculated. Adding the shift gives 6.47 eV.

F3-1, one ordering of polymorph F3, has 26 atoms in the cell that was calculated.
Its relaxation, from the learned potential's structure, with the volume in Å³/atom, the pressure in GPa, the largest force in eV/Å and the energy in meV/atom above the last step's:
16.917 +1.06 0.709 +2.11
16.581 +1.66 0.719 +2.33
16.827 -0.10 0.112 +0.28
16.785 -0.31 0.299 +1.06
16.783 +0.11 0.066 +0.08
16.808 +0.01 0.071 +0.11
16.809 -0.02 0.036 0.00
Relaxed:
P1; a 7.256, b 7.402, c 8.628, α 75.7, β 78.0, γ 81.6
K 0.949 0.512 0.997
K 0.799 0.357 0.669
K 0.161 0.648 0.323
K 0.476 0.981 0.006
K 0.453 0.488 0.984
K 0.307 0.831 0.672
Ca 0.981 0.004 0.996
Pb 0.620 0.181 0.331
Se 0.126 0.148 0.354
Se 0.298 0.326 0.656
Se 0.653 0.678 0.336
Se 0.824 0.843 0.659
O 0.079 0.036 0.221
O 0.318 0.262 0.247
O 0.952 0.330 0.351
O 0.659 0.735 0.807
O 0.475 0.153 0.610
O 0.914 0.978 0.755
O 0.556 0.520 0.267
O 0.795 0.781 0.164
O 0.469 0.847 0.352
O 0.193 0.225 0.848
O 0.000 0.666 0.640
O 0.428 0.479 0.688
F 0.737 0.234 0.002
F 0.203 0.763 0.995
K has 6 to 9 O/F at 2.52–3.34 Å (uncounted ones from 3.26); Ca has 6 O/F at 2.23–2.36 Å; Pb has 6 O/F at 2.39–2.84 Å; Se has 3 O at 1.67–1.73 Å.
By those neighbours, the K polyhedra share corners, edges and faces with one another and form a three-dimensional network; no two Ca share an anion; no two Pb share an anion; no two Se share an anion. All the bonds between cations and anions together form a three-dimensional network.

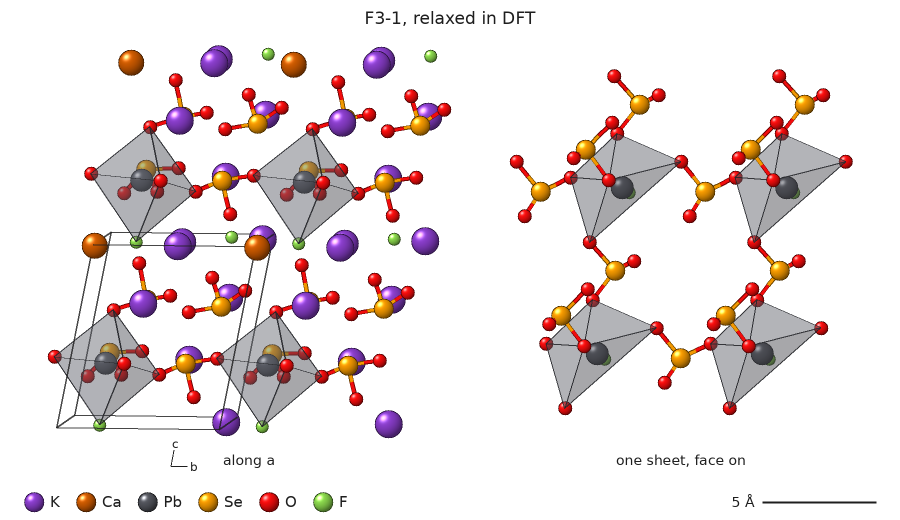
F3-1, relaxed in DFT, seen along a (left) and as one sheet, face on (right), with its conventional cell outlined. Polyhedra are drawn round Pb, and the bonds of K and Ca are left out.

Volume 16.81 Å³/atom. Energy +0.5 meV/atom above DFT's lowest, where the learned potential had +1.4 above its own lowest of these.
On the final k-mesh, 4×3×3, the largest force is 0.036 eV/Å.
The gap is 4.51 eV, and the smallest direct one 4.58 eV.
The valence top lies at R, and is 69% O p, 11% Se p, 8% Pb s, 4% Se s and 3% Se d. Its inverse masses along x, y and z are 0.53, 0.45 and 0.05 per electron mass.
The conduction bottom lies at Γ, and is 32% O p, 20% Pb p, 17% Se p, 8% Se s and 6% O s. Its inverse masses along x, y and z are 0.18, 0.36 and 0.60 per electron mass.
The relaxation and the bands in r²SCAN+rVV10 took 18.05 CPU core-hours.
In our DFT code, on that code's own k-mesh, r²SCAN without rVV10 gives a gap of 4.59 eV and the hybrid with 34.3% exact exchange 7.17 eV. That share is 1/ε∞, with ε∞ = 2.92 from r²SCAN's linear response for F1-2, since this one's own ε∞ wasn't calculated. Adding the shift gives 7.09 eV.
The bands nearest the valence top, in eV from it:
Γ: -0.47 -0.40 -0.30 -0.04 4.54 4.80 4.90 5.37
X: -0.42 -0.36 -0.28 -0.10 4.75 5.04 5.07 5.33
Y: -0.42 -0.38 -0.26 -0.10 4.64 4.90 5.01 5.30
Z: -0.50 -0.38 -0.32 -0.07 4.65 4.77 4.94 5.36
R: -0.38 -0.33 -0.28 0.03 4.61 4.92 5.08 5.24
T: -0.43 -0.37 -0.31 -0.10 4.64 4.85 5.01 5.39
U: -0.41 -0.37 -0.31 -0.11 4.74 4.97 5.09 5.31
V: -0.42 -0.34 -0.21 0.00 4.61 4.91 5.15 5.17
0.5 of the way from Γ to X: -0.47 -0.41 -0.28 -0.07 4.62 4.91 5.00 5.36
0.5 of the way from Y to Γ: -0.48 -0.40 -0.28 -0.07 4.58 4.84 5.00 5.32
0.5 of the way from Γ to Z: -0.48 -0.39 -0.30 -0.06 4.60 4.79 4.89 5.38
0.5 of the way from R to Γ: -0.44 -0.38 -0.36 -0.03 4.58 4.73 4.97 5.29
0.5 of the way from Γ to T: -0.48 -0.38 -0.30 -0.07 4.59 4.83 5.02 5.30
0.5 of the way from U to Γ: -0.49 -0.41 -0.30 -0.07 4.62 4.91 4.98 5.36
0.5 of the way from Γ to V: -0.44 -0.41 -0.33 -0.04 4.61 4.74 4.97 5.29
The density of states per eV and atom, smeared by 0.1 eV, against the energy in eV from the valence top. An orbital's share counts only what lies in the atoms' spheres. Energies with no states are left out. Columns: total, O p, F p, Se p, Pb s.
-7.2: 0.12 0.02 0.00 0.01 0.05
-7.0: 0.25 0.05 0.00 0.02 0.10
-6.8: 0.02 0.00 0.00 0.00 0.01
-5.6: 0.12 0.05 0.00 0.03 0.00
-5.4: 0.61 0.28 0.00 0.14 0.00
-5.2: 0.63 0.29 0.00 0.14 0.00
-5.0: 0.79 0.36 0.00 0.18 0.00
-4.8: 0.65 0.29 0.00 0.15 0.01
-4.6: 0.50 0.22 0.00 0.11 0.01
-4.4: 0.50 0.21 0.01 0.12 0.01
-4.2: 0.57 0.23 0.01 0.13 0.01
-4.0: 0.24 0.09 0.01 0.05 0.01
-3.8: 0.01 0.00 0.00 0.00 0.00
-3.6: 0.01 0.00 0.01 0.00 0.00
-3.4: 0.22 0.00 0.16 0.00 0.00
-3.2: 0.59 0.04 0.38 0.01 0.00
-3.0: 0.41 0.03 0.26 0.00 0.00
-2.8: 0.80 0.04 0.56 0.00 0.00
-2.6: 0.46 0.11 0.21 0.00 0.00
-2.4: 0.57 0.32 0.05 0.00 0.00
-2.2: 0.79 0.48 0.03 0.00 0.00
-2.0: 0.80 0.51 0.01 0.00 0.00
-1.8: 0.76 0.49 0.01 0.00 0.00
-1.6: 0.41 0.27 0.01 0.00 0.00
-1.4: 0.68 0.46 0.01 0.00 0.00
-1.2: 0.72 0.49 0.01 0.00 0.00
-1.0: 1.10 0.77 0.01 0.01 0.01
-0.8: 0.89 0.63 0.00 0.01 0.01
-0.6: 0.71 0.46 0.00 0.03 0.01
-0.4: 0.96 0.59 0.01 0.06 0.02
-0.2: 0.41 0.24 0.00 0.03 0.01
0.0: 0.25 0.14 0.00 0.02 0.01
0.2: 0.01 0.01 0.00 0.00 0.00
4.4: 0.02 0.00 0.00 0.00 0.00
4.6: 0.26 0.04 0.00 0.03 0.00
4.8: 0.38 0.07 0.00 0.04 0.00
5.0: 0.42 0.08 0.00 0.06 0.00
5.2: 0.28 0.05 0.00 0.04 0.00
5.4: 0.34 0.06 0.00 0.05 0.00
5.6: 0.36 0.07 0.00 0.06 0.00
5.8: 0.34 0.06 0.00 0.05 0.00
6.0: 0.38 0.07 0.00 0.06 0.00

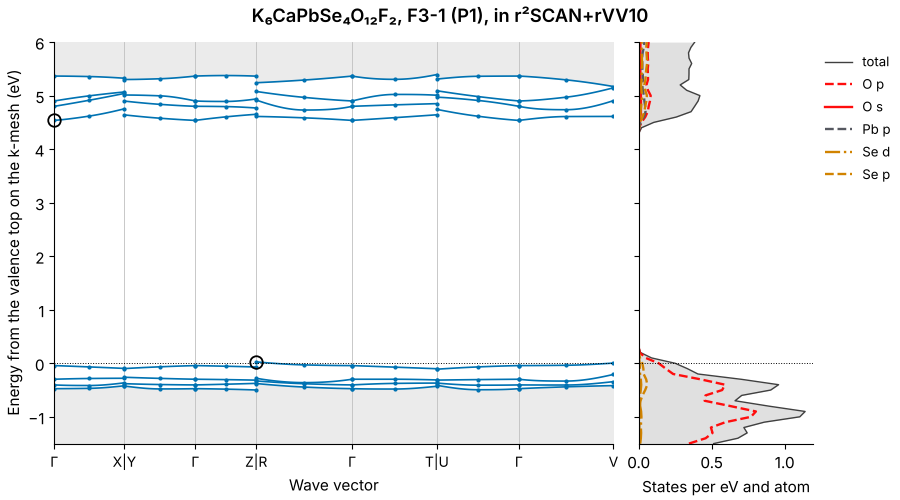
Bands and density of states of F3-1, in its cell of 26 atoms. The gap is 4.51 eV and indirect. The valence top lies at R with most weight on O p, and the conduction bottom at Γ with most on O p. Dots are calculated levels and lines join them in order of energy; only 8 bands round the valence top were kept, and any others lie in the grey areas. Rings mark the band edges.

F3-22, an ordering of polymorph F3, has 52 atoms in the cell that was calculated.
Its relaxation, from the learned potential's structure, with the volume in Å³/atom, the pressure in GPa, the largest force in eV/Å and the energy in meV/atom above the last step's:
17.499 +11.35 20.642 +283.97
17.151 +12.30 20.741 +284.72
17.488 +10.32 18.380 +240.40
17.487 +9.50 15.962 +211.17
17.485 +8.26 14.276 +184.75
17.514 +6.62 11.813 +155.48
17.490 +5.00 9.948 +131.98
17.521 +4.14 8.959 +116.88
17.525 +2.94 7.668 +97.86
17.514 +1.40 4.756 +86.71
17.429 +0.52 3.022 +77.72
17.434 +0.27 3.462 +74.22
17.420 -0.05 3.986 +72.75
17.475 +0.27 4.425 +69.48
17.399 +0.71 4.981 +66.94
17.414 +0.67 5.587 +60.04
17.381 +0.72 5.609 +52.20
17.360 +0.57 4.974 +46.23
17.359 +0.40 3.623 +38.62
17.321 +0.29 3.086 +34.42
17.329 +0.10 2.156 +30.32
17.390 +0.31 1.045 +28.32
17.415 +0.12 0.852 +27.47
17.412 +0.17 1.219 +25.67
17.370 +0.20 0.829 +24.47
17.387 0.00 0.839 +24.30
17.405 +0.05 0.534 +22.89
17.411 +0.09 0.593 +22.35
17.380 +0.05 0.350 +21.20
17.388 -0.13 0.465 +20.49
17.375 -0.06 0.675 +19.27
17.368 -0.30 1.124 +17.87
17.311 -0.24 0.986 +16.96
17.272 +0.03 0.750 +15.82
17.285 -0.24 0.856 +15.19
17.279 -0.29 0.677 +14.62
17.284 -0.17 0.644 +14.21
17.294 -0.26 0.505 +13.85
17.272 -0.24 0.834 +13.52
17.280 -0.12 0.541 +13.44
17.283 -0.35 0.986 +13.07
17.283 -0.37 0.987 +13.07
16.940 +0.31 1.010 +13.32
17.265 -0.40 1.062 +10.81
17.217 -0.48 1.142 +8.44
17.140 -0.31 1.114 +6.39
17.101 -0.27 1.200 +5.50
17.070 -0.23 0.661 +3.97
17.028 -0.03 0.354 +2.70
16.976 -0.18 0.831 +2.30
16.958 +0.32 1.741 +3.28
16.992 -0.08 0.999 +2.44
17.034 +0.14 1.202 +2.97
16.999 -0.07 0.531 +1.41
17.008 +0.11 0.786 +2.61
16.979 -0.12 0.449 +1.07
16.982 +0.22 0.458 +1.23
16.978 -0.23 0.588 +1.38
16.961 +0.22 0.456 +1.20
16.974 +0.02 0.806 +1.33
16.966 +0.12 0.754 +1.21
16.962 +0.02 0.245 +0.66
16.962 +0.01 0.245 +0.66
16.625 +0.72 0.260 +1.36
16.960 -0.20 0.186 +0.68
16.941 +0.01 0.102 +0.30
16.932 -0.06 0.159 +0.26
16.925 -0.05 0.084 +0.18
16.914 -0.10 0.118 +0.11
16.900 -0.11 0.118 +0.06
16.884 -0.01 0.222 +0.05
16.892 +0.09 0.324 +0.10
16.889 -0.07 0.118 +0.04
16.883 -0.04 0.072 +0.01
16.875 -0.01 0.047 +0.01
16.864 -0.03 0.094 0.00
16.864 -0.01 0.094 0.00
17.203 -0.66 0.139 +0.74
16.877 -0.02 0.013 0.00
Relaxed:
P1; a 9.532, b 9.842, c 11.262, α 71.4, β 89.3, γ 62.6
K 0.737 0.989 0.762
K 0.404 0.675 0.598
K 0.072 0.328 0.927
K 0.262 0.995 0.753
K 0.600 0.317 0.935
K 0.985 0.011 0.993
K 0.878 0.673 0.596
K 0.237 0.987 0.262
K 0.915 0.667 0.089
K 0.766 0.990 0.258
K 0.091 0.329 0.428
K 0.483 0.008 0.490
Ca 0.495 0.995 0.021
Ca 0.992 0.995 0.517
Pb 0.558 0.332 0.435
Pb 0.399 0.677 0.080
Se 0.319 0.334 0.163
Se 0.173 0.646 0.843
Se 0.318 0.345 0.683
Se 0.159 0.659 0.356
Se 0.819 0.331 0.659
Se 0.665 0.643 0.344
Se 0.817 0.347 0.185
Se 0.660 0.655 0.856
O 0.363 0.303 0.319
O 0.445 0.149 0.151
O 0.631 0.352 0.644
O 0.068 0.825 0.400
O 0.359 0.630 0.859
O 0.114 0.743 0.197
O 0.407 0.207 0.832
O 0.412 0.232 0.590
O 0.136 0.356 0.672
O 0.071 0.783 0.911
O 0.357 0.612 0.381
O 0.104 0.751 0.685
O 0.851 0.304 0.813
O 0.935 0.140 0.654
O 0.141 0.336 0.161
O 0.554 0.784 0.939
O 0.840 0.647 0.327
O 0.576 0.779 0.705
O 0.879 0.236 0.343
O 0.893 0.204 0.117
O 0.616 0.397 0.168
O 0.580 0.765 0.427
O 0.840 0.648 0.865
O 0.553 0.761 0.194
F 0.729 0.989 0.014
F 0.755 0.998 0.511
F 0.220 0.004 0.506
F 0.258 0.999 0.010
K has 6 to 10 O/F at 2.47–3.37 Å (uncounted ones from 3.17); Ca has 6 O/F at 2.20–2.37 Å; Pb has 4 or 6 O/F at 2.39–2.89 Å (uncounted ones from 2.76); Se has 3 O at 1.67–1.75 Å.
By those neighbours, the K polyhedra share corners, edges and faces with one another and form a three-dimensional network; no two Ca share an anion; no two Pb share an anion; no two Se share an anion. All the bonds between cations and anions together form a three-dimensional network.

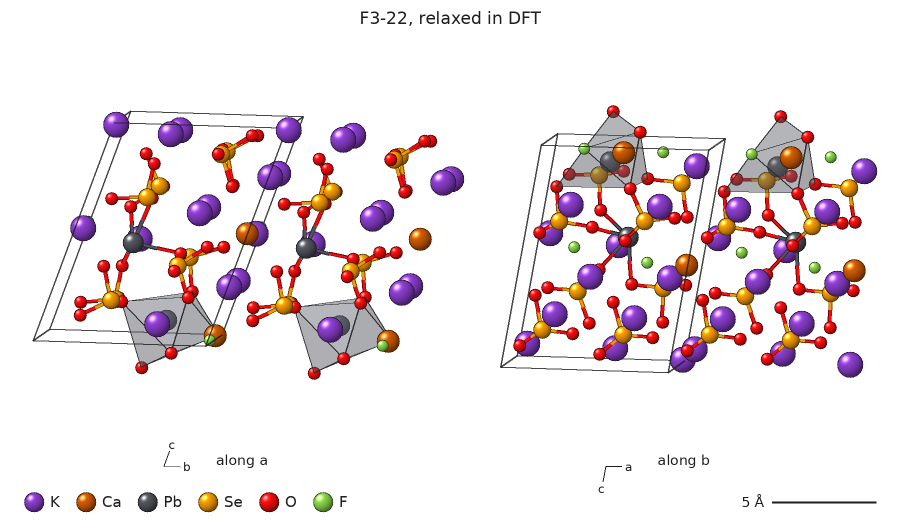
F3-22, relaxed in DFT, seen along a (left) and along b (right), with its conventional cell outlined. Polyhedra are drawn round Pb where four to nine neighbours enclose it, and the bonds of K and Ca are left out.

Volume 16.88 Å³/atom. Energy +5.9 meV/atom above DFT's lowest, where the learned potential had +6.5 above its own lowest of these.
On the final k-mesh, 3×3×2, the largest force is 0.013 eV/Å.
The gap is 4.46 eV, and direct to within 0.005 eV.
The valence top lies at k = (0.000, 0.000, 0.500) in the calculated cell's axes, and is 69% O p, 10% Se p, 9% Pb s and 4% Se s. Its inverse masses along x, y and z are 0.12, 0.14 and -0.02 per electron mass.
The conduction bottom lies at k = (0.000, 0.000, 0.000) in the calculated cell's axes, and is 29% Pb p, 24% O p, 16% Se p, 8% O s and 5% Se s. Its inverse masses along x, y and z are 1.29, 0.05 and 0.24 per electron mass.
The relaxation and the bands in r²SCAN+rVV10 took 8674 s on 60 CPU cores (Intel(R) Xeon(R) Processor), not counting earlier runs of it.
In our DFT code, on that code's own k-mesh, r²SCAN without rVV10 gives a gap of 4.50 eV and the hybrid with 34.3% exact exchange 7.03 eV. That share is 1/ε∞, with ε∞ = 2.92 from r²SCAN's linear response for F1-2, since this one's own ε∞ wasn't calculated. Adding the shift gives 7.00 eV.
The density of states per eV and atom, smeared by 0.1 eV, against the energy in eV from the valence top. An orbital's share counts only what lies in the atoms' spheres. Energies with no states are left out. Columns: total, O p, F p, K s, K d, Ca d, Se p, Pb s.
-7.2: 0.04 0.01 0.00 0.00 0.00 0.00 0.00 0.02
-7.0: 0.23 0.04 0.00 0.00 0.00 0.00 0.02 0.09
-6.8: 0.11 0.02 0.00 0.00 0.00 0.00 0.01 0.05
-5.6: 0.08 0.03 0.00 0.00 0.00 0.00 0.02 0.00
-5.4: 0.37 0.17 0.00 0.00 0.00 0.00 0.08 0.00
-5.2: 0.69 0.31 0.00 0.00 0.00 0.00 0.16 0.00
-5.0: 0.83 0.37 0.00 0.00 0.00 0.00 0.19 0.00
-4.8: 0.68 0.30 0.00 0.00 0.00 0.00 0.16 0.00
-4.6: 0.53 0.23 0.00 0.00 0.00 0.00 0.12 0.01
-4.4: 0.50 0.21 0.01 0.00 0.00 0.00 0.12 0.01
-4.2: 0.52 0.21 0.01 0.00 0.00 0.00 0.12 0.01
-4.0: 0.38 0.15 0.01 0.00 0.00 0.00 0.09 0.01
-3.8: 0.04 0.02 0.00 0.00 0.00 0.00 0.01 0.00
-3.6: 0.02 0.00 0.02 0.00 0.00 0.00 0.00 0.00
-3.4: 0.17 0.00 0.12 0.00 0.00 0.01 0.00 0.00
-3.2: 0.47 0.02 0.31 0.00 0.00 0.01 0.00 0.00
-3.0: 0.59 0.04 0.39 0.01 0.00 0.00 0.01 0.00
-2.8: 0.78 0.03 0.55 0.01 0.01 0.00 0.00 0.00
-2.6: 0.38 0.07 0.20 0.00 0.00 0.00 0.00 0.00
-2.4: 0.40 0.22 0.03 0.00 0.00 0.00 0.00 0.00
-2.2: 0.78 0.47 0.03 0.01 0.00 0.00 0.00 0.00
-2.0: 0.93 0.59 0.02 0.01 0.00 0.00 0.00 0.00
-1.8: 0.73 0.47 0.01 0.00 0.00 0.00 0.00 0.00
-1.6: 0.34 0.22 0.01 0.00 0.00 0.00 0.00 0.00
-1.4: 0.63 0.42 0.01 0.00 0.00 0.00 0.00 0.00
-1.2: 0.83 0.56 0.01 0.00 0.00 0.00 0.00 0.00
-1.0: 0.98 0.68 0.01 0.00 0.01 0.00 0.00 0.01
-0.8: 0.94 0.66 0.00 0.00 0.01 0.00 0.01 0.00
-0.6: 0.76 0.52 0.00 0.00 0.00 0.00 0.02 0.01
-0.4: 0.74 0.46 0.00 0.00 0.00 0.00 0.04 0.01
-0.2: 0.71 0.41 0.00 0.00 0.00 0.00 0.06 0.02
0.0: 0.35 0.20 0.00 0.00 0.00 0.00 0.03 0.02
0.2: 0.02 0.01 0.00 0.00 0.00 0.00 0.00 0.00
4.4: 0.04 0.01 0.00 0.00 0.00 0.00 0.00 0.00
4.6: 0.19 0.03 0.00 0.00 0.00 0.00 0.02 0.00
4.8: 0.36 0.07 0.00 0.01 0.01 0.00 0.04 0.00
5.0: 0.37 0.07 0.00 0.01 0.01 0.00 0.05 0.00
5.2: 0.31 0.06 0.00 0.00 0.01 0.00 0.04 0.00
5.4: 0.34 0.07 0.00 0.01 0.01 0.00 0.05 0.00
5.6: 0.36 0.07 0.00 0.01 0.01 0.00 0.05 0.00
5.8: 0.34 0.06 0.00 0.01 0.01 0.01 0.05 0.00
6.0: 0.36 0.07 0.00 0.01 0.01 0.01 0.06 0.00
6.2: 0.38 0.07 0.00 0.02 0.01 0.01 0.05 0.00
6.4: 0.30 0.05 0.00 0.01 0.01 0.01 0.04 0.00
6.6: 0.27 0.05 0.00 0.01 0.01 0.01 0.04 0.00
6.8: 0.29 0.05 0.00 0.02 0.01 0.01 0.04 0.00
7.0: 0.37 0.06 0.00 0.03 0.02 0.03 0.05 0.00
7.2: 0.47 0.07 0.00 0.04 0.02 0.06 0.06 0.00
7.4: 0.49 0.08 0.00 0.04 0.03 0.08 0.05 0.00
7.6: 0.53 0.08 0.01 0.04 0.04 0.09 0.05 0.00
7.8: 0.54 0.07 0.01 0.05 0.05 0.10 0.04 0.00
8.0: 0.57 0.07 0.01 0.06 0.07 0.11 0.03 0.00
8.2: 0.53 0.06 0.01 0.06 0.09 0.07 0.03 0.00
8.4: 0.43 0.05 0.00 0.04 0.09 0.04 0.02 0.00
8.6: 0.50 0.05 0.00 0.05 0.12 0.03 0.03 0.00
8.8: 0.50 0.04 0.00 0.05 0.13 0.02 0.02 0.00
9.0: 0.50 0.04 0.00 0.04 0.15 0.02 0.02 0.00
9.2: 0.58 0.04 0.00 0.04 0.19 0.02 0.02 0.00
9.4: 0.58 0.04 0.00 0.03 0.20 0.03 0.02 0.00
9.6: 0.58 0.04 0.00 0.03 0.21 0.03 0.02 0.00

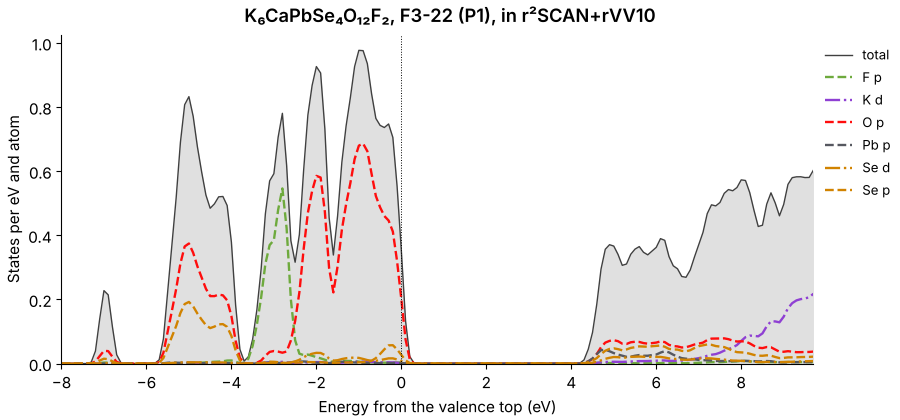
Density of states of F3-22, smeared by 0.1 eV. The gap on the k-mesh is 4.46 eV. The valence top has most weight on O p, and the conduction bottom on Pb p. No bands along a path were calculated for this cell of 52 atoms.

F3-47, an ordering of polymorph F3, has 52 atoms in the cell that was calculated.
Relaxed:
P1; a 9.559, b 9.838, c 11.221, α 72.7, β 89.8, γ 62.7
K 0.742 0.994 0.766
K 0.403 0.660 0.605
K 0.067 0.329 0.927
K 0.232 0.993 0.771
K 0.600 0.318 0.934
K 0.989 0.998 0.010
K 0.911 0.651 0.592
K 0.211 0.018 0.248
K 0.907 0.671 0.080
K 0.745 0.009 0.249
K 0.092 0.329 0.424
K 0.381 0.678 0.086
Ca 0.492 0.995 0.021
Ca 0.993 0.991 0.512
Pb 0.559 0.338 0.426
Pb 0.493 0.985 0.501
Se 0.311 0.354 0.159
Se 0.167 0.649 0.835
Se 0.328 0.325 0.683
Se 0.159 0.658 0.354
Se 0.821 0.322 0.664
Se 0.664 0.663 0.348
Se 0.810 0.348 0.190
Se 0.650 0.675 0.847
O 0.382 0.277 0.319
O 0.426 0.198 0.108
O 0.631 0.349 0.650
O 0.066 0.837 0.382
O 0.354 0.625 0.853
O 0.119 0.716 0.196
O 0.426 0.180 0.823
O 0.415 0.226 0.576
O 0.148 0.334 0.674
O 0.065 0.793 0.899
O 0.357 0.611 0.378
O 0.105 0.749 0.676
O 0.865 0.272 0.821
O 0.927 0.140 0.641
O 0.136 0.350 0.161
O 0.595 0.766 0.960
O 0.845 0.650 0.336
O 0.534 0.835 0.713
O 0.895 0.228 0.343
O 0.891 0.217 0.110
O 0.621 0.373 0.188
O 0.622 0.716 0.482
O 0.834 0.655 0.833
O 0.540 0.840 0.232
F 0.728 0.989 0.018
F 0.755 0.985 0.508
F 0.231 0.996 0.505
F 0.254 0.005 0.011
K has 6 to 10 O/F at 2.50–3.42 Å (uncounted ones from 3.31); Ca has 6 O/F at 2.23–2.33 Å; Pb has 5 or 6 O/F at 2.32–2.69 Å; Se has 3 O at 1.67–1.73 Å.
By those neighbours, the K polyhedra share corners, edges and faces with one another and form a three-dimensional network; no two Ca share an anion; the Pb polyhedra share edges with one another and form isolated groups; no two Se share an anion. All the bonds between cations and anions together form a three-dimensional network.
Volume 17.00 Å³/atom. Energy +7.5 meV/atom above DFT's lowest, where the learned potential had +9.2 above its own lowest of these.
On the final k-mesh, 3×3×2, the largest force is 0.042 eV/Å.
The gap is 4.25 eV, and the smallest direct one 4.27 eV.
The valence top lies at k = (0.000, 0.333, 0.500) in the calculated cell's axes, and is 65% O p, 14% Pb s, 10% Se p and 3% Se s. Its inverse masses along x, y and z are 0.07, 0.29 and 0.16 per electron mass.
The conduction bottom lies at k = (0.000, 0.000, 0.500) in the calculated cell's axes, and is 27% Pb p, 27% O p, 20% Se p, 7% O s and 6% Se d. Its inverse masses along x, y and z are 0.10, 0.25 and 0.23 per electron mass.
The relaxation and the bands in r²SCAN+rVV10 took 1477 s on 60 CPU cores (AMD EPYC), not counting earlier runs of it.
In our DFT code, on that code's own k-mesh, r²SCAN without rVV10 gives a gap of 4.26 eV and the hybrid with 34.3% exact exchange 6.71 eV. That share is 1/ε∞, with ε∞ = 2.92 from r²SCAN's linear response for F1-2, since this one's own ε∞ wasn't calculated. Adding the shift gives 6.70 eV.

F3-9, an ordering of polymorph F3, has 52 atoms in the cell that was calculated.
Its relaxation, from the learned potential's structure, with the volume in Å³/atom, the pressure in GPa, the largest force in eV/Å and the energy in meV/atom above the last step's:
16.914 +1.04 0.736 +1.96
16.612 +1.58 0.741 +2.07
16.851 -0.14 0.088 +0.22
16.722 -0.09 0.248 +0.91
16.795 +0.09 0.068 +0.04
16.809 +0.01 0.050 +0.07
16.812 -0.05 0.029 0.00
Relaxed:
P1; a 9.543, b 9.655, c 11.194, α 103.7, β 92.1, γ 117.7
K 0.274 0.011 0.245
K 0.610 0.674 0.409
K 0.917 0.316 0.079
K 0.746 0.984 0.232
K 0.410 0.321 0.069
K 0.001 0.987 0.005
K 0.103 0.679 0.399
K 0.778 0.005 0.745
K 0.418 0.330 0.574
K 0.242 0.991 0.733
K 0.019 0.009 0.473
K 0.603 0.666 0.903
Ca 0.510 0.001 0.985
Ca 0.509 0.994 0.492
Pb 0.080 0.663 0.908
Pb 0.940 0.333 0.569
Se 0.676 0.329 0.817
Se 0.829 0.638 0.152
Se 0.681 0.327 0.323
Se 0.833 0.645 0.649
Se 0.191 0.358 0.326
Se 0.344 0.666 0.661
Se 0.187 0.350 0.828
Se 0.339 0.668 0.154
O 0.590 0.160 0.692
O 0.624 0.251 0.938
O 0.369 0.359 0.327
O 0.911 0.752 0.546
O 0.651 0.636 0.151
O 0.951 0.779 0.789
O 0.596 0.178 0.185
O 0.597 0.225 0.428
O 0.871 0.355 0.344
O 0.875 0.677 0.011
O 0.658 0.650 0.659
O 0.955 0.817 0.257
O 0.064 0.178 0.221
O 0.146 0.319 0.467
O 0.875 0.376 0.827
O 0.424 0.770 0.050
O 0.145 0.620 0.651
O 0.424 0.818 0.292
O 0.362 0.345 0.818
O 0.069 0.217 0.688
O 0.110 0.245 0.932
O 0.396 0.745 0.539
O 0.149 0.640 0.133
O 0.431 0.835 0.785
F 0.271 0.991 0.994
F 0.280 0.000 0.492
F 0.749 0.004 0.484
F 0.740 0.995 0.985
K has 6 to 9 O/F at 2.52–3.24 Å; Ca has 6 O/F at 2.22–2.33 Å; Pb has 4 O at 2.35–2.67 Å (uncounted ones from 2.71, among them F); Se has 3 O at 1.68–1.73 Å.
By those neighbours, the K polyhedra share corners, edges and faces with one another and form a three-dimensional network; no two Ca share an anion; no two Pb share an anion; no two Se share an anion. All the bonds between cations and anions together form a three-dimensional network.

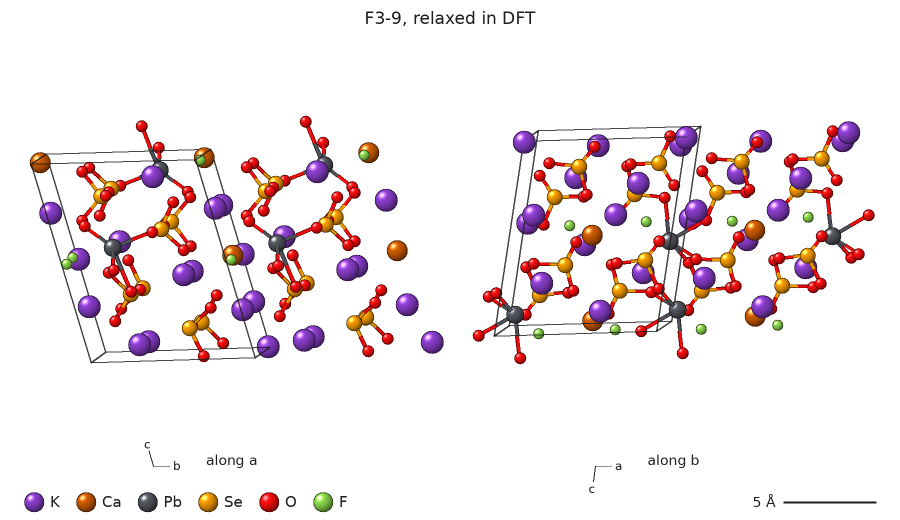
F3-9, relaxed in DFT, seen along a (left) and along b (right), with its conventional cell outlined. The bonds of K and Ca are left out.

Volume 16.81 Å³/atom. Energy +1.8 meV/atom above DFT's lowest, where the learned potential had +2.4 above its own lowest of these.
On the final k-mesh, 3×3×2, the largest force is 0.029 eV/Å.
The gap is 4.41 eV, and direct to within 0.005 eV.
The valence top lies at k = (0.333, 0.000, 0.500) in the calculated cell's axes, and is 70% O p, 10% Se p, 9% Pb s, 4% Se s and 3% Se d. Its inverse masses along x, y and z are 0.06, 0.32 and 0.13 per electron mass.
The conduction bottom lies at k = (0.000, 0.000, 0.000) in the calculated cell's axes, and is 30% Pb p, 25% O p, 13% Se p, 8% O s and 7% Se s. Its inverse masses along x, y and z are 1.31, 0.07 and 0.05 per electron mass.
The relaxation and the bands in r²SCAN+rVV10 took 43.25 CPU core-hours.
In our DFT code, on that code's own k-mesh, r²SCAN without rVV10 gives a gap of 4.44 eV and the hybrid with 34.3% exact exchange 6.97 eV. That share is 1/ε∞, with ε∞ = 2.92 from r²SCAN's linear response for F1-2, since this one's own ε∞ wasn't calculated. Adding the shift gives 6.93 eV.
The density of states per eV and atom, smeared by 0.1 eV, against the energy in eV from the valence top. An orbital's share counts only what lies in the atoms' spheres. Energies with no states are left out. Columns: total, O p, F p, Se p, Pb s.
-7.2: 0.09 0.02 0.00 0.01 0.03
-7.0: 0.18 0.03 0.00 0.01 0.07
-6.8: 0.11 0.02 0.00 0.01 0.05
-5.6: 0.18 0.08 0.00 0.04 0.00
-5.4: 0.65 0.30 0.00 0.15 0.00
-5.2: 0.65 0.30 0.00 0.15 0.00
-5.0: 0.67 0.29 0.00 0.16 0.00
-4.8: 0.65 0.28 0.00 0.15 0.01
-4.6: 0.51 0.23 0.00 0.12 0.01
-4.4: 0.54 0.23 0.01 0.13 0.01
-4.2: 0.57 0.23 0.01 0.13 0.01
-4.0: 0.19 0.07 0.01 0.04 0.01
-3.8: 0.01 0.00 0.00 0.00 0.00
-3.6: 0.03 0.00 0.02 0.00 0.00
-3.4: 0.24 0.00 0.17 0.00 0.00
-3.2: 0.53 0.04 0.34 0.00 0.00
-3.0: 0.59 0.04 0.38 0.01 0.00
-2.8: 0.81 0.05 0.55 0.00 0.00
-2.6: 0.36 0.13 0.12 0.00 0.00
-2.4: 0.53 0.30 0.03 0.00 0.00
-2.2: 0.69 0.43 0.02 0.00 0.00
-2.0: 0.80 0.51 0.01 0.00 0.00
-1.8: 0.72 0.47 0.01 0.00 0.00
-1.6: 0.38 0.25 0.00 0.00 0.00
-1.4: 0.77 0.52 0.01 0.00 0.00
-1.2: 0.94 0.65 0.01 0.00 0.00
-1.0: 1.01 0.71 0.00 0.01 0.00
-0.8: 0.71 0.49 0.00 0.01 0.01
-0.6: 0.91 0.60 0.01 0.03 0.02
-0.4: 0.69 0.42 0.00 0.04 0.01
-0.2: 0.53 0.30 0.00 0.05 0.01
0.0: 0.26 0.14 0.00 0.02 0.01
0.2: 0.01 0.01 0.00 0.00 0.00
4.4: 0.07 0.01 0.00 0.01 0.00
4.6: 0.19 0.03 0.00 0.02 0.00
4.8: 0.36 0.07 0.00 0.05 0.00
5.0: 0.32 0.06 0.00 0.05 0.00
5.2: 0.39 0.08 0.00 0.05 0.00
5.4: 0.39 0.07 0.00 0.05 0.00
5.6: 0.28 0.05 0.00 0.04 0.00
5.8: 0.33 0.06 0.00 0.05 0.00
6.0: 0.38 0.06 0.00 0.05 0.00

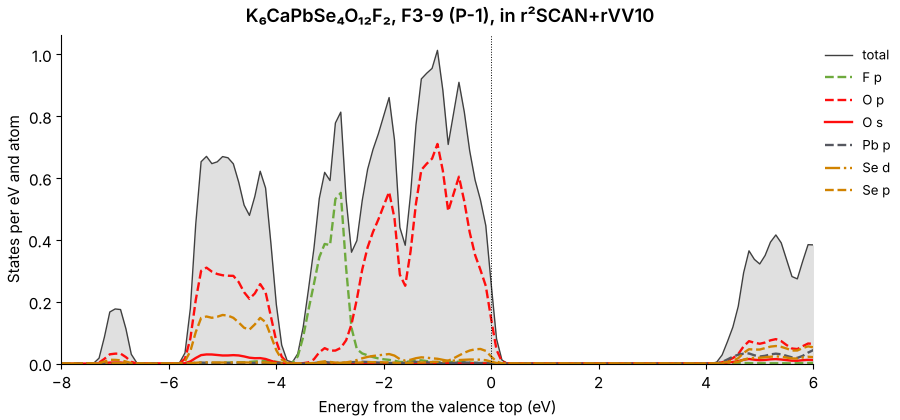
Density of states of F3-9, smeared by 0.1 eV. The gap on the k-mesh is 4.41 eV. The valence top has most weight on O p, and the conduction bottom on Pb p. No bands along a path were calculated for this cell of 52 atoms.

F4-1, one ordering of polymorph F4, has 52 atoms in the cell that was calculated.
Relaxed:
P1; a 6.433, b 10.016, c 14.824, α 74.9, β 82.7, γ 80.5
K 0.178 0.073 0.330
K 0.693 0.918 0.300
K 0.423 0.301 0.860
K 0.493 0.063 0.672
K 0.815 0.035 0.039
K 0.678 0.568 0.340
K 0.189 0.416 0.302
K 0.850 0.755 0.867
K 0.886 0.494 0.692
K 0.365 0.699 0.787
K 0.320 0.542 0.039
K 0.433 0.438 0.586
Ca 0.929 0.125 0.771
Ca 0.028 0.898 0.588
Pb 0.782 0.311 0.182
Pb 0.290 0.807 0.180
Se 0.288 0.182 0.093
Se 0.884 0.411 0.919
Se 0.065 0.219 0.544
Se 0.629 0.210 0.409
Se 0.788 0.673 0.097
Se 0.414 0.963 0.923
Se 0.578 0.773 0.547
Se 0.142 0.715 0.413
O 0.169 0.292 0.162
O 0.498 0.262 0.039
O 0.405 0.039 0.170
O 0.848 0.282 0.344
O 0.519 0.188 0.317
O 0.478 0.351 0.435
O 0.337 0.730 0.603
O 0.140 0.256 0.641
O 0.245 0.081 0.526
O 0.932 0.272 0.871
O 0.087 0.504 0.867
O 0.253 0.040 0.837
O 0.664 0.791 0.160
O 0.986 0.759 0.034
O 0.915 0.544 0.177
O 0.353 0.785 0.342
O 0.014 0.689 0.328
O 0.998 0.859 0.441
O 0.860 0.128 0.593
O 0.703 0.797 0.637
O 0.703 0.618 0.531
O 0.449 0.792 0.925
O 0.652 0.016 0.870
O 0.673 0.512 0.865
F 0.928 0.074 0.193
F 0.046 0.907 0.734
F 0.434 0.568 0.199
F 0.659 0.294 0.715
K has 5 to 8 O/F at 2.47–3.25 Å (uncounted ones from 3.11); Ca has 6 or 7 O/F at 2.21–2.73 Å; Pb has 5 O/F at 2.37–2.78 Å; Se has 3 O at 1.68–1.75 Å.
By those neighbours, the K polyhedra share corners, edges and faces with one another and form a three-dimensional network; the Ca polyhedra share edges with one another and form isolated groups; no two Pb share an anion; no two Se share an anion. All the bonds between cations and anions together form a three-dimensional network.
Volume 17.42 Å³/atom. Energy +39.3 meV/atom above DFT's lowest, where the learned potential had +39.7 above its own lowest of these.
On the final k-mesh, 4×3×2, the largest force is 0.028 eV/Å.
The gap is 4.24 eV, and the smallest direct one 4.28 eV.
The valence top lies at k = (0.250, 0.000, 0.500) in the calculated cell's axes, and is 68% O p, 11% Pb s, 8% Se p, 4% Se s and 3% F p. Its inverse masses along x, y and z are 0.15, 0.31 and 0.03 per electron mass.
The conduction bottom lies at k = (0.500, 0.333, 0.500) in the calculated cell's axes, and is 23% O p, 20% Se p, 20% Pb p, 9% O s and 8% K s. Its inverse masses along x, y and z are 0.90, 0.32 and 0.17 per electron mass.
The relaxation and the bands in r²SCAN+rVV10 took 38.15 CPU core-hours.
In our DFT code, on that code's own k-mesh, r²SCAN without rVV10 gives a gap of 4.37 eV and the hybrid with 34.3% exact exchange 6.91 eV. That share is 1/ε∞, with ε∞ = 2.92 from r²SCAN's linear response for F1-2, since this one's own ε∞ wasn't calculated. Adding the shift gives 6.78 eV.

F4-119, an ordering of polymorph F4, has 52 atoms in the cell that was calculated.
Relaxed:
P1; a 6.329, b 10.020, c 15.133, α 73.8, β 82.8, γ 80.0
K 0.158 0.074 0.328
K 0.750 0.318 0.174
K 0.390 0.273 0.868
K 0.438 0.009 0.695
K 0.900 0.136 0.776
K 0.865 0.068 0.017
K 0.665 0.553 0.334
K 0.175 0.410 0.295
K 0.958 0.796 0.885
K 0.392 0.656 0.774
K 0.318 0.537 0.050
K 0.467 0.396 0.578
Ca 0.005 0.901 0.585
Ca 0.262 0.807 0.189
Pb 0.682 0.924 0.284
Pb 0.903 0.523 0.672
Se 0.309 0.181 0.093
Se 0.891 0.465 0.903
Se 0.036 0.222 0.546
Se 0.616 0.197 0.410
Se 0.813 0.703 0.105
Se 0.406 0.916 0.945
Se 0.564 0.763 0.535
Se 0.126 0.713 0.411
O 0.184 0.283 0.161
O 0.527 0.260 0.042
O 0.419 0.029 0.169
O 0.841 0.268 0.360
O 0.524 0.168 0.316
O 0.445 0.341 0.425
O 0.320 0.726 0.588
O 0.143 0.252 0.635
O 0.205 0.080 0.524
O 0.956 0.324 0.859
O 0.133 0.508 0.911
O 0.204 0.025 0.885
O 0.660 0.788 0.180
O 0.036 0.787 0.076
O 0.908 0.545 0.169
O 0.346 0.783 0.349
O 0.001 0.704 0.320
O 0.977 0.854 0.442
O 0.819 0.138 0.601
O 0.696 0.773 0.627
O 0.695 0.603 0.526
O 0.441 0.774 0.903
O 0.622 0.001 0.894
O 0.810 0.596 0.806
F 0.975 0.004 0.190
F 0.098 0.885 0.722
F 0.406 0.585 0.196
F 0.615 0.413 0.723
K has 4 to 8 O/F at 2.48–3.12 Å (uncounted ones from 3.07); Ca has 6 or 7 O/F at 2.19–2.52 Å; Pb has 4 or 6 O/F at 2.24–2.70 Å; Se has 3 O at 1.67–1.75 Å.
By those neighbours, the K polyhedra share corners, edges and faces with one another and form a three-dimensional network; no two Ca share an anion; no two Pb share an anion; no two Se share an anion. All the bonds between cations and anions together form a three-dimensional network.
Volume 17.40 Å³/atom. Energy +48.1 meV/atom above DFT's lowest, where the learned potential had +48.7 above its own lowest of these.
On the final k-mesh, 4×3×2, the largest force is 0.032 eV/Å.
The gap is 3.58 eV, and the smallest direct one 3.59 eV.
The valence top lies at k = (0.000, 0.000, 0.500) in the calculated cell's axes, and is 71% O p, 11% Se p, 6% Pb s, 4% Se s and 3% Se d. Its inverse masses along x, y and z are 0.05, 0.23 and 0.05 per electron mass.
The conduction bottom lies at k = (0.000, 0.333, 0.500) in the calculated cell's axes, and is 36% Pb p, 19% Se p, 13% O p, 7% O s and 6% F p. Its inverse masses along x, y and z are 0.36, 0.04 and 0.17 per electron mass.
The relaxation and the bands in r²SCAN+rVV10 took 38.45 CPU core-hours.
In our DFT code, on that code's own k-mesh, r²SCAN without rVV10 gives a gap of 3.63 eV and the hybrid with 34.3% exact exchange 6.14 eV. That share is 1/ε∞, with ε∞ = 2.92 from r²SCAN's linear response for F1-2, since this one's own ε∞ wasn't calculated. Adding the shift gives 6.09 eV.

S512, an ordered state, has 26 atoms in the cell that was calculated.
Relaxed:
P1; a 7.090, b 7.452, c 9.132, α 74.8, β 77.0, γ 79.7
K 0.523 0.004 0.022
K 0.678 0.211 0.306
K 0.409 0.876 0.640
K 0.997 0.532 0.023
K 0.733 0.336 0.665
K 0.525 0.532 0.966
Ca 0.022 0.019 0.996
Pb 0.238 0.628 0.324
Se 0.902 0.844 0.664
Se 0.705 0.688 0.332
Se 0.225 0.367 0.696
Se 0.184 0.178 0.320
O 0.898 0.899 0.836
O 0.752 0.022 0.578
O 0.766 0.665 0.721
O 0.306 0.369 0.219
O 0.885 0.505 0.353
O 0.085 0.154 0.175
O 0.281 0.147 0.805
O 0.388 0.373 0.527
O 0.311 0.506 0.778
O 0.819 0.860 0.203
O 0.371 0.001 0.332
O 0.581 0.622 0.216
F 0.782 0.254 0.972
F 0.248 0.772 0.048
K has 5 to 9 O/F at 2.50–3.24 Å; Ca has 6 O/F at 2.22–2.38 Å; Pb has 5 O/F at 2.31–2.75 Å; Se has 3 O at 1.68–1.74 Å.
By those neighbours, the K polyhedra share corners, edges and faces with one another and form a three-dimensional network; no two Ca share an anion; no two Pb share an anion; no two Se share an anion. All the bonds between cations and anions together form a three-dimensional network.
Volume 17.31 Å³/atom. Energy +15.4 meV/atom above DFT's lowest, where the learned potential had +14.9 above its own lowest of these.
On the final k-mesh, 4×3×3, the largest force is 0.028 eV/Å.
The gap is 4.43 eV, and direct.
The valence top lies at R, and is 75% O p, 12% Se p, 5% Se s and 4% Se d. Its inverse masses along x, y and z are 0.37, 0.17 and 0.15 per electron mass.
The conduction bottom lies at R, and is 28% O p, 27% Pb p, 10% Se p, 6% Se d and 6% Pb s. Its inverse masses along x, y and z are 0.24, 0.47 and 0.28 per electron mass.
The relaxation and the bands in r²SCAN+rVV10 took 9.98 CPU core-hours.
In our DFT code, on that code's own k-mesh, r²SCAN without rVV10 gives a gap of 4.52 eV and the hybrid with 34.3% exact exchange 7.11 eV. That share is 1/ε∞, with ε∞ = 2.92 from r²SCAN's linear response for F1-2, since this one's own ε∞ wasn't calculated. Adding the shift gives 7.02 eV.

S803, an ordered state, has 52 atoms in the cell that was calculated.
Relaxed:
P1; a 5.652, b 9.459, c 16.534, α 90.4, β 90.2, γ 90.5
K 0.749 0.232 0.579
K 0.238 0.247 0.071
K 0.230 0.738 0.091
K 0.746 0.761 0.599
K 0.736 0.753 0.251
K 0.248 0.252 0.412
K 0.229 0.533 0.905
K 0.741 0.754 0.918
K 0.243 0.755 0.406
K 0.257 0.241 0.748
K 0.750 0.242 0.258
K 0.241 0.774 0.747
Ca 0.238 0.010 0.247
Ca 0.754 0.019 0.757
Pb 0.743 0.517 0.423
Pb 0.718 0.289 0.930
Se 0.726 0.011 0.088
Se 0.248 0.018 0.589
Se 0.261 0.988 0.916
Se 0.745 0.986 0.414
Se 0.770 0.463 0.749
Se 0.253 0.451 0.244
Se 0.234 0.519 0.578
Se 0.744 0.509 0.089
O 0.999 0.013 0.362
O 0.088 0.014 0.833
O 0.465 0.004 0.660
O 0.453 0.991 0.129
O 0.253 0.696 0.590
O 0.908 0.992 0.169
O 0.737 0.190 0.075
O 0.251 0.193 0.570
O 0.997 0.999 0.644
O 0.721 0.688 0.090
O 0.533 0.011 0.342
O 0.540 0.013 0.877
O 0.997 0.482 0.037
O 0.938 0.493 0.560
O 0.498 0.486 0.300
O 0.673 0.497 0.845
O 0.250 0.268 0.240
O 0.756 0.280 0.747
O 0.741 0.807 0.425
O 0.248 0.809 0.925
O 0.024 0.485 0.306
O 0.062 0.498 0.756
O 0.540 0.461 0.016
O 0.351 0.500 0.482
F 0.743 0.279 0.423
F 0.240 0.777 0.249
F 0.740 0.787 0.758
F 0.320 0.274 0.910
K has 6 to 9 O/F at 2.51–3.20 Å (uncounted ones from 3.22); Ca has 6 O/F at 2.20–2.47 Å; Pb has 4 or 6 O/F at 2.25–2.74 Å; Se has 3 O at 1.68–1.74 Å.
By those neighbours, the K polyhedra share corners, edges and faces with one another and form a three-dimensional network; no two Ca share an anion; no two Pb share an anion; no two Se share an anion. All the bonds between cations and anions together form a three-dimensional network.
Volume 17.00 Å³/atom. Energy +16.6 meV/atom above DFT's lowest, where the learned potential had +18.9 above its own lowest of these.
On the final k-mesh, 4×3×2, the largest force is 0.037 eV/Å.
The gap is 4.05 eV, and direct.
The valence top lies at k = (0.000, 0.000, 0.500) in the calculated cell's axes, and is 61% O p, 16% Pb s, 12% Se p and 3% F p. Its inverse masses along x, y and z are 0.72, 0.73 and 0.04 per electron mass.
The conduction bottom lies at k = (0.000, 0.000, 0.500) in the calculated cell's axes, and is 28% O p, 26% Se p, 18% Pb p, 11% Se d and 6% O s. Its inverse masses along x, y and z are 0.14, 0.36 and 0.03 per electron mass.
The relaxation and the bands in r²SCAN+rVV10 took 37.95 CPU core-hours.
In our DFT code, on that code's own k-mesh, r²SCAN without rVV10 gives a gap of 4.09 eV and the hybrid with 34.3% exact exchange 6.53 eV. That share is 1/ε∞, with ε∞ = 2.92 from r²SCAN's linear response for F1-2, since this one's own ε∞ wasn't calculated. Adding the shift gives 6.49 eV.
